# Local structure and the atoms' vibrations: Ba4Ti3Si3, polymorph S13

Ba4Ti3Si3 is treated as an alloy, with no charges.

The phonons here are calculated in the learned interatomic potential that was used for the structure search.

Total scattering and X-ray absorption fine structure see distances between atoms, blurred by vibration. Neighbours tend to move together, so the blur is less than their separate motions would give. For two atoms joined by the unit vector d, the mean square relative displacement is σ² = d·U₁·d + d·U₂·d − 2⟨(d·u₁)(d·u₂)⟩, where U is an atom's own mean square displacement and the last term is summed over all the phonons with their phases.

## Polymorph S13

The phonons are the learned potential's, from a supercell of 1320 atoms and a mesh of 10×6×4 wave vectors. Distances are those of its static structure, with no thermal expansion.

### Near contacts

Each row is a set of contacts that symmetry makes equal, in the first shell of its two elements. Two elements are listed if their shortest distance is within 1.25 times the larger of their nearest-neighbour distances. A shell ends at the widest gap in their distances that begins within 1.35 times the shortest. σ² is in Å². The last column is the share of the two atoms' separate motion at 300 K that their moving together removes.

| Pair | Length (Å) | In the primitive cell | σ² at 20 K | σ² at 100 K | σ² at 200 K | σ² at 300 K | σ² at 450 K | σ² at 600 K | Correlation |
| --- | --- | --- | --- | --- | --- | --- | --- | --- | --- |
| Si–Si | 2.405 | 1 | 0.0034 | 0.0035 | 0.0043 | 0.0054 | 0.0073 | 0.0094 | 71% |
| Si–Si | 2.431 | 1 | 0.0038 | 0.0041 | 0.0051 | 0.0066 | 0.0092 | 0.0119 | 81% |
| Si–Si | 2.431 | 1 | 0.0036 | 0.0038 | 0.0047 | 0.0059 | 0.0082 | 0.0105 | 72% |
| Si–Si | 2.460 | 1 | 0.0039 | 0.0042 | 0.0053 | 0.0069 | 0.0097 | 0.0125 | 77% |
| Ti–Si | 2.545 | 1 | 0.0028 | 0.0029 | 0.0035 | 0.0044 | 0.0060 | 0.0077 | 66% |
| Ti–Si | 2.550 | 1 | 0.0028 | 0.0029 | 0.0035 | 0.0045 | 0.0061 | 0.0079 | 65% |
| Ti–Si | 2.551 | 1 | 0.0029 | 0.0030 | 0.0037 | 0.0047 | 0.0065 | 0.0083 | 65% |
| Ti–Si | 2.554 | 1 | 0.0028 | 0.0029 | 0.0035 | 0.0045 | 0.0061 | 0.0079 | 72% |
| Ti–Si | 2.556 | 1 | 0.0029 | 0.0030 | 0.0037 | 0.0048 | 0.0066 | 0.0085 | 64% |
| Ti–Si | 2.565 | 1 | 0.0030 | 0.0031 | 0.0039 | 0.0049 | 0.0068 | 0.0088 | 63% |
| Ti–Si | 2.566 | 1 | 0.0029 | 0.0030 | 0.0037 | 0.0048 | 0.0065 | 0.0084 | 64% |
| Ti–Si | 2.573 | 1 | 0.0029 | 0.0030 | 0.0037 | 0.0048 | 0.0066 | 0.0085 | 72% |
| Ti–Si | 2.574 | 1 | 0.0030 | 0.0032 | 0.0039 | 0.0051 | 0.0070 | 0.0091 | 62% |
| Ti–Si | 2.576 | 1 | 0.0028 | 0.0029 | 0.0036 | 0.0046 | 0.0063 | 0.0081 | 67% |
| Ti–Si | 2.587 | 1 | 0.0031 | 0.0033 | 0.0043 | 0.0055 | 0.0077 | 0.0100 | 72% |
| Ti–Si | 2.589 | 1 | 0.0031 | 0.0033 | 0.0041 | 0.0053 | 0.0073 | 0.0095 | 61% |
| Ti–Si | 2.590 | 1 | 0.0030 | 0.0032 | 0.0040 | 0.0051 | 0.0071 | 0.0091 | 62% |
| Ti–Si | 2.591 | 1 | 0.0031 | 0.0032 | 0.0040 | 0.0052 | 0.0072 | 0.0094 | 62% |
| Ti–Si | 2.595 | 1 | 0.0031 | 0.0033 | 0.0041 | 0.0054 | 0.0075 | 0.0096 | 61% |
| Ti–Si | 2.596 | 1 | 0.0031 | 0.0034 | 0.0043 | 0.0056 | 0.0078 | 0.0101 | 75% |
| Ti–Si | 2.596 | 1 | 0.0029 | 0.0031 | 0.0038 | 0.0049 | 0.0067 | 0.0086 | 68% |
| Ti–Si | 2.598 | 1 | 0.0031 | 0.0033 | 0.0041 | 0.0053 | 0.0074 | 0.0095 | 62% |
| Ti–Si | 2.598 | 1 | 0.0030 | 0.0032 | 0.0041 | 0.0052 | 0.0073 | 0.0094 | 65% |
| Ti–Si | 2.601 | 1 | 0.0031 | 0.0032 | 0.0040 | 0.0052 | 0.0072 | 0.0094 | 74% |
| Ti–Si | 2.603 | 1 | 0.0031 | 0.0033 | 0.0042 | 0.0054 | 0.0075 | 0.0097 | 61% |
| Ti–Si | 2.604 | 1 | 0.0031 | 0.0033 | 0.0042 | 0.0054 | 0.0075 | 0.0098 | 61% |
| Ti–Si | 2.606 | 1 | 0.0032 | 0.0034 | 0.0043 | 0.0056 | 0.0078 | 0.0101 | 60% |
| Ti–Si | 2.610 | 1 | 0.0032 | 0.0034 | 0.0043 | 0.0057 | 0.0079 | 0.0103 | 64% |
| Ti–Si | 2.614 | 1 | 0.0031 | 0.0033 | 0.0042 | 0.0055 | 0.0076 | 0.0099 | 65% |
| Ti–Si | 2.616 | 1 | 0.0033 | 0.0035 | 0.0046 | 0.0060 | 0.0084 | 0.0109 | 67% |
| Ti–Si | 2.618 | 1 | 0.0030 | 0.0031 | 0.0039 | 0.0050 | 0.0069 | 0.0090 | 64% |
| Ti–Si | 2.619 | 1 | 0.0032 | 0.0034 | 0.0044 | 0.0057 | 0.0080 | 0.0104 | 60% |
| Ti–Si | 2.622 | 1 | 0.0029 | 0.0031 | 0.0039 | 0.0050 | 0.0069 | 0.0090 | 62% |
| Ti–Si | 2.623 | 1 | 0.0029 | 0.0031 | 0.0039 | 0.0050 | 0.0069 | 0.0089 | 61% |
| Ti–Si | 2.623 | 1 | 0.0033 | 0.0035 | 0.0045 | 0.0059 | 0.0083 | 0.0108 | 63% |
| Ti–Si | 2.624 | 1 | 0.0033 | 0.0036 | 0.0047 | 0.0062 | 0.0087 | 0.0114 | 65% |
| Ti–Si | 2.625 | 1 | 0.0033 | 0.0036 | 0.0046 | 0.0060 | 0.0085 | 0.0110 | 72% |
| Ti–Si | 2.628 | 1 | 0.0033 | 0.0036 | 0.0047 | 0.0062 | 0.0087 | 0.0113 | 63% |
| Ti–Si | 2.628 | 1 | 0.0033 | 0.0035 | 0.0046 | 0.0060 | 0.0084 | 0.0110 | 65% |
| Ti–Si | 2.631 | 1 | 0.0031 | 0.0033 | 0.0041 | 0.0053 | 0.0074 | 0.0095 | 64% |
| Ti–Si | 2.631 | 1 | 0.0032 | 0.0034 | 0.0044 | 0.0057 | 0.0080 | 0.0103 | 72% |
| Ti–Si | 2.632 | 1 | 0.0035 | 0.0039 | 0.0053 | 0.0071 | 0.0100 | 0.0131 | 70% |
| Ti–Si | 2.634 | 1 | 0.0032 | 0.0035 | 0.0045 | 0.0059 | 0.0082 | 0.0106 | 65% |
| Ti–Si | 2.635 | 1 | 0.0032 | 0.0034 | 0.0043 | 0.0057 | 0.0079 | 0.0102 | 66% |
| Ti–Si | 2.640 | 1 | 0.0032 | 0.0034 | 0.0044 | 0.0057 | 0.0080 | 0.0103 | 57% |
| Ti–Si | 2.642 | 1 | 0.0034 | 0.0037 | 0.0048 | 0.0064 | 0.0089 | 0.0116 | 63% |
| Ti–Si | 2.646 | 1 | 0.0032 | 0.0034 | 0.0044 | 0.0057 | 0.0080 | 0.0104 | 65% |
| Ti–Si | 2.649 | 1 | 0.0034 | 0.0036 | 0.0048 | 0.0063 | 0.0088 | 0.0115 | 66% |
| Ti–Si | 2.652 | 1 | 0.0034 | 0.0037 | 0.0049 | 0.0065 | 0.0092 | 0.0120 | 64% |
| Ti–Si | 2.652 | 1 | 0.0033 | 0.0035 | 0.0045 | 0.0059 | 0.0082 | 0.0107 | 56% |
| Ti–Si | 2.655 | 1 | 0.0033 | 0.0035 | 0.0045 | 0.0060 | 0.0083 | 0.0108 | 64% |
| Ti–Si | 2.656 | 1 | 0.0038 | 0.0043 | 0.0059 | 0.0079 | 0.0113 | 0.0147 | 64% |
| Ti–Si | 2.660 | 1 | 0.0034 | 0.0037 | 0.0048 | 0.0064 | 0.0090 | 0.0117 | 64% |
| Ti–Si | 2.663 | 1 | 0.0034 | 0.0039 | 0.0052 | 0.0070 | 0.0098 | 0.0128 | 64% |
| Ti–Si | 2.665 | 1 | 0.0034 | 0.0037 | 0.0048 | 0.0064 | 0.0090 | 0.0117 | 62% |
| Ti–Si | 2.665 | 1 | 0.0037 | 0.0041 | 0.0056 | 0.0076 | 0.0108 | 0.0141 | 63% |
| Ti–Si | 2.665 | 1 | 0.0034 | 0.0037 | 0.0049 | 0.0066 | 0.0092 | 0.0120 | 64% |
| Ti–Si | 2.668 | 1 | 0.0034 | 0.0036 | 0.0047 | 0.0061 | 0.0086 | 0.0111 | 62% |
| Ti–Si | 2.670 | 1 | 0.0033 | 0.0036 | 0.0047 | 0.0062 | 0.0087 | 0.0113 | 53% |
| Ti–Si | 2.670 | 1 | 0.0033 | 0.0036 | 0.0047 | 0.0062 | 0.0087 | 0.0113 | 53% |
| Ti–Si | 2.676 | 1 | 0.0034 | 0.0038 | 0.0050 | 0.0067 | 0.0094 | 0.0122 | 62% |
| Ti–Si | 2.678 | 1 | 0.0038 | 0.0042 | 0.0058 | 0.0078 | 0.0111 | 0.0145 | 55% |
| Ti–Si | 2.678 | 1 | 0.0034 | 0.0037 | 0.0048 | 0.0063 | 0.0089 | 0.0116 | 71% |
| Ti–Si | 2.678 | 1 | 0.0035 | 0.0038 | 0.0050 | 0.0067 | 0.0095 | 0.0123 | 59% |
| Ti–Si | 2.679 | 1 | 0.0036 | 0.0039 | 0.0053 | 0.0071 | 0.0100 | 0.0130 | 72% |
| Ti–Si | 2.681 | 1 | 0.0034 | 0.0037 | 0.0048 | 0.0063 | 0.0089 | 0.0116 | 71% |
| Ti–Si | 2.681 | 1 | 0.0038 | 0.0042 | 0.0058 | 0.0079 | 0.0112 | 0.0146 | 56% |
| Ti–Si | 2.682 | 1 | 0.0034 | 0.0037 | 0.0049 | 0.0065 | 0.0091 | 0.0119 | 59% |
| Ti–Si | 2.686 | 1 | 0.0032 | 0.0034 | 0.0043 | 0.0056 | 0.0078 | 0.0101 | 58% |
| Ti–Si | 2.686 | 1 | 0.0036 | 0.0040 | 0.0054 | 0.0072 | 0.0102 | 0.0133 | 74% |
| Ti–Si | 2.689 | 1 | 0.0037 | 0.0040 | 0.0054 | 0.0073 | 0.0103 | 0.0135 | 60% |
| Ti–Si | 2.691 | 1 | 0.0034 | 0.0038 | 0.0050 | 0.0066 | 0.0094 | 0.0122 | 62% |
| Ti–Si | 2.692 | 1 | 0.0032 | 0.0034 | 0.0043 | 0.0057 | 0.0079 | 0.0102 | 57% |
| Ti–Si | 2.695 | 1 | 0.0035 | 0.0038 | 0.0050 | 0.0066 | 0.0093 | 0.0122 | 72% |
| Ti–Si | 2.699 | 1 | 0.0035 | 0.0038 | 0.0051 | 0.0067 | 0.0095 | 0.0123 | 58% |
| Ti–Si | 2.701 | 1 | 0.0036 | 0.0041 | 0.0056 | 0.0075 | 0.0107 | 0.0140 | 59% |
| Ti–Si | 2.709 | 1 | 0.0035 | 0.0040 | 0.0054 | 0.0072 | 0.0102 | 0.0133 | 63% |
| Ti–Si | 2.713 | 1 | 0.0035 | 0.0038 | 0.0050 | 0.0067 | 0.0094 | 0.0122 | 61% |
| Ti–Si | 2.717 | 1 | 0.0036 | 0.0039 | 0.0052 | 0.0069 | 0.0098 | 0.0127 | 70% |
| Ti–Si | 2.719 | 1 | 0.0040 | 0.0046 | 0.0065 | 0.0088 | 0.0127 | 0.0166 | 54% |
| Ti–Si | 2.723 | 1 | 0.0041 | 0.0048 | 0.0070 | 0.0096 | 0.0138 | 0.0181 | 60% |
| Ti–Si | 2.724 | 1 | 0.0040 | 0.0045 | 0.0064 | 0.0087 | 0.0125 | 0.0163 | 53% |
| Ti–Si | 2.726 | 1 | 0.0038 | 0.0043 | 0.0059 | 0.0080 | 0.0114 | 0.0149 | 54% |
| Ti–Si | 2.727 | 1 | 0.0041 | 0.0047 | 0.0068 | 0.0093 | 0.0133 | 0.0175 | 54% |
| Ti–Si | 2.733 | 1 | 0.0042 | 0.0049 | 0.0071 | 0.0098 | 0.0140 | 0.0184 | 52% |
| Ti–Si | 2.742 | 1 | 0.0039 | 0.0043 | 0.0060 | 0.0081 | 0.0115 | 0.0151 | 66% |
| Ti–Si | 2.748 | 1 | 0.0040 | 0.0044 | 0.0061 | 0.0083 | 0.0118 | 0.0154 | 65% |
| Ti–Si | 2.753 | 1 | 0.0038 | 0.0041 | 0.0056 | 0.0076 | 0.0108 | 0.0141 | 59% |
| Ti–Si | 2.762 | 1 | 0.0039 | 0.0044 | 0.0062 | 0.0084 | 0.0120 | 0.0157 | 68% |
| Ti–Si | 2.805 | 1 | 0.0042 | 0.0049 | 0.0071 | 0.0097 | 0.0140 | 0.0184 | 63% |
| Ba–Si | 3.105 | 1 | 0.0029 | 0.0035 | 0.0051 | 0.0070 | 0.0100 | 0.0132 | 68% |
| Ba–Si | 3.134 | 1 | 0.0033 | 0.0043 | 0.0067 | 0.0093 | 0.0136 | 0.0179 | 63% |
| Ba–Si | 3.187 | 1 | 0.0034 | 0.0044 | 0.0068 | 0.0095 | 0.0137 | 0.0181 | 65% |
| Ba–Si | 3.187 | 1 | 0.0034 | 0.0047 | 0.0074 | 0.0104 | 0.0151 | 0.0199 | 62% |
| Ba–Si | 3.207 | 1 | 0.0035 | 0.0046 | 0.0070 | 0.0098 | 0.0143 | 0.0189 | 65% |
| Ba–Si | 3.212 | 1 | 0.0034 | 0.0045 | 0.0070 | 0.0098 | 0.0142 | 0.0187 | 67% |
| Ba–Si | 3.248 | 1 | 0.0042 | 0.0057 | 0.0091 | 0.0129 | 0.0189 | 0.0250 | 76% |
| Ba–Si | 3.248 | 1 | 0.0034 | 0.0046 | 0.0071 | 0.0100 | 0.0146 | 0.0192 | 55% |
| Ba–Si | 3.249 | 1 | 0.0046 | 0.0064 | 0.0104 | 0.0150 | 0.0220 | 0.0291 | 76% |
| Ba–Si | 3.261 | 1 | 0.0046 | 0.0063 | 0.0102 | 0.0146 | 0.0215 | 0.0284 | 72% |
| Ba–Si | 3.268 | 1 | 0.0035 | 0.0047 | 0.0073 | 0.0103 | 0.0150 | 0.0198 | 55% |
| Ba–Si | 3.269 | 1 | 0.0035 | 0.0047 | 0.0074 | 0.0104 | 0.0151 | 0.0200 | 55% |
| Ba–Si | 3.276 | 1 | 0.0045 | 0.0062 | 0.0100 | 0.0143 | 0.0210 | 0.0278 | 74% |
| Ba–Si | 3.281 | 1 | 0.0035 | 0.0048 | 0.0075 | 0.0106 | 0.0155 | 0.0204 | 55% |
| Ba–Si | 3.285 | 1 | 0.0035 | 0.0048 | 0.0076 | 0.0108 | 0.0157 | 0.0207 | 54% |
| Ba–Si | 3.285 | 1 | 0.0035 | 0.0046 | 0.0072 | 0.0101 | 0.0147 | 0.0194 | 54% |
| Ba–Si | 3.285 | 1 | 0.0036 | 0.0048 | 0.0076 | 0.0107 | 0.0156 | 0.0206 | 57% |
| Ba–Si | 3.291 | 1 | 0.0036 | 0.0050 | 0.0080 | 0.0113 | 0.0165 | 0.0218 | 51% |
| Ba–Si | 3.299 | 1 | 0.0037 | 0.0050 | 0.0080 | 0.0113 | 0.0165 | 0.0218 | 54% |
| Ba–Si | 3.303 | 1 | 0.0037 | 0.0051 | 0.0082 | 0.0116 | 0.0170 | 0.0225 | 56% |
| Ba–Si | 3.306 | 1 | 0.0048 | 0.0068 | 0.0113 | 0.0162 | 0.0239 | 0.0316 | 68% |
| Ba–Si | 3.307 | 1 | 0.0051 | 0.0077 | 0.0130 | 0.0188 | 0.0277 | 0.0367 | 71% |
| Ba–Si | 3.311 | 1 | 0.0036 | 0.0050 | 0.0080 | 0.0114 | 0.0166 | 0.0219 | 54% |
| Ba–Si | 3.318 | 1 | 0.0037 | 0.0056 | 0.0092 | 0.0132 | 0.0193 | 0.0255 | 46% |
| Ba–Si | 3.321 | 1 | 0.0037 | 0.0052 | 0.0083 | 0.0118 | 0.0172 | 0.0227 | 53% |
| Ba–Si | 3.344 | 1 | 0.0039 | 0.0055 | 0.0089 | 0.0127 | 0.0186 | 0.0246 | 51% |
| Ba–Si | 3.348 | 1 | 0.0040 | 0.0057 | 0.0092 | 0.0132 | 0.0193 | 0.0256 | 49% |
| Ba–Si | 3.359 | 1 | 0.0038 | 0.0055 | 0.0089 | 0.0127 | 0.0186 | 0.0246 | 49% |
| Ba–Si | 3.362 | 1 | 0.0056 | 0.0093 | 0.0162 | 0.0236 | 0.0349 | 0.0463 | 70% |
| Ba–Si | 3.368 | 1 | 0.0055 | 0.0085 | 0.0146 | 0.0211 | 0.0312 | 0.0414 | 64% |
| Ba–Si | 3.380 | 1 | 0.0039 | 0.0057 | 0.0093 | 0.0133 | 0.0195 | 0.0258 | 46% |
| Ba–Si | 3.386 | 1 | 0.0047 | 0.0066 | 0.0110 | 0.0158 | 0.0232 | 0.0307 | 57% |
| Ba–Si | 3.386 | 1 | 0.0044 | 0.0066 | 0.0111 | 0.0160 | 0.0235 | 0.0311 | 52% |
| Ba–Si | 3.386 | 1 | 0.0042 | 0.0061 | 0.0100 | 0.0143 | 0.0209 | 0.0277 | 46% |
| Ba–Si | 3.390 | 1 | 0.0057 | 0.0093 | 0.0162 | 0.0235 | 0.0348 | 0.0462 | 59% |
| Ba–Si | 3.408 | 1 | 0.0056 | 0.0089 | 0.0155 | 0.0225 | 0.0333 | 0.0441 | 59% |
| Ba–Si | 3.444 | 1 | 0.0056 | 0.0090 | 0.0157 | 0.0229 | 0.0339 | 0.0450 | 50% |
| Ba–Si | 3.463 | 1 | 0.0058 | 0.0115 | 0.0208 | 0.0305 | 0.0453 | 0.0601 | 39% |
| Ba–Si | 3.465 | 1 | 0.0055 | 0.0094 | 0.0164 | 0.0239 | 0.0354 | 0.0470 | 47% |
| Ba–Si | 3.473 | 1 | 0.0043 | 0.0071 | 0.0120 | 0.0173 | 0.0255 | 0.0338 | 37% |
| Ba–Si | 3.475 | 1 | 0.0062 | 0.0116 | 0.0209 | 0.0306 | 0.0455 | 0.0604 | 49% |
| Ba–Si | 3.476 | 1 | 0.0046 | 0.0083 | 0.0145 | 0.0212 | 0.0313 | 0.0415 | 35% |
| Ba–Si | 3.498 | 1 | 0.0055 | 0.0087 | 0.0151 | 0.0219 | 0.0324 | 0.0429 | 44% |
| Ba–Si | 3.519 | 1 | 0.0069 | 0.0138 | 0.0252 | 0.0371 | 0.0552 | 0.0734 | 25% |
| Ba–Si | 3.542 | 1 | 0.0052 | 0.0092 | 0.0163 | 0.0237 | 0.0351 | 0.0465 | 43% |
| Ba–Si | 3.567 | 1 | 0.0062 | 0.0102 | 0.0179 | 0.0262 | 0.0388 | 0.0515 | 45% |
| Ba–Si | 3.579 | 1 | 0.0059 | 0.0107 | 0.0192 | 0.0280 | 0.0416 | 0.0552 | 36% |
| Ba–Si | 3.697 | 1 | 0.0071 | 0.0148 | 0.0272 | 0.0401 | 0.0597 | 0.0793 | 19% |
| Ba–Si | 3.708 | 1 | 0.0077 | 0.0179 | 0.0334 | 0.0494 | 0.0736 | 0.0979 | 15% |
| Ba–Si | 3.721 | 1 | 0.0079 | 0.0156 | 0.0287 | 0.0424 | 0.0631 | 0.0840 | 34% |
| Ba–Si | 3.781 | 1 | 0.0079 | 0.0163 | 0.0301 | 0.0444 | 0.0662 | 0.0880 | 15% |
| Ba–Si | 3.789 | 1 | 0.0063 | 0.0127 | 0.0230 | 0.0338 | 0.0502 | 0.0667 | 7% |
| Ba–Si | 3.799 | 1 | 0.0076 | 0.0153 | 0.0281 | 0.0415 | 0.0618 | 0.0821 | 19% |
| Ba–Si | 3.809 | 1 | 0.0074 | 0.0145 | 0.0266 | 0.0391 | 0.0582 | 0.0774 | 25% |
| Ba–Si | 3.864 | 1 | 0.0054 | 0.0102 | 0.0183 | 0.0268 | 0.0397 | 0.0527 | 16% |
| Ba–Si | 3.883 | 1 | 0.0071 | 0.0184 | 0.0347 | 0.0513 | 0.0765 | 0.1018 | −5% |
| Ba–Si | 3.941 | 1 | 0.0056 | 0.0109 | 0.0197 | 0.0289 | 0.0429 | 0.0570 | 14% |
| Ba–Si | 3.950 | 1 | 0.0054 | 0.0103 | 0.0184 | 0.0270 | 0.0400 | 0.0531 | 12% |
| Ba–Si | 3.964 | 1 | 0.0113 | 0.0337 | 0.0651 | 0.0970 | 0.1450 | 0.1931 | −22% |
| Ba–Si | 4.039 | 1 | 0.0057 | 0.0115 | 0.0209 | 0.0307 | 0.0456 | 0.0606 | 9% |
| Ba–Si | 4.064 | 1 | 0.0059 | 0.0124 | 0.0226 | 0.0332 | 0.0494 | 0.0656 | 7% |
| Ba–Si | 4.108 | 1 | 0.0053 | 0.0098 | 0.0174 | 0.0254 | 0.0377 | 0.0500 | 19% |
| Ti–Ti | 2.769 | 1 | 0.0029 | 0.0033 | 0.0045 | 0.0061 | 0.0087 | 0.0114 | 68% |
| Ti–Ti | 2.778 | 1 | 0.0035 | 0.0041 | 0.0061 | 0.0085 | 0.0123 | 0.0161 | 63% |
| Ti–Ti | 2.782 | 1 | 0.0030 | 0.0033 | 0.0046 | 0.0063 | 0.0089 | 0.0117 | 68% |
| Ti–Ti | 2.787 | 1 | 0.0032 | 0.0037 | 0.0054 | 0.0074 | 0.0107 | 0.0140 | 64% |
| Ti–Ti | 2.791 | 1 | 0.0036 | 0.0042 | 0.0063 | 0.0088 | 0.0127 | 0.0168 | 60% |
| Ti–Ti | 2.808 | 1 | 0.0033 | 0.0038 | 0.0055 | 0.0076 | 0.0110 | 0.0145 | 64% |
| Ti–Ti | 2.823 | 1 | 0.0036 | 0.0043 | 0.0066 | 0.0092 | 0.0133 | 0.0175 | 53% |
| Ti–Ti | 2.846 | 1 | 0.0037 | 0.0045 | 0.0069 | 0.0096 | 0.0140 | 0.0184 | 53% |
| Ti–Ti | 2.859 | 1 | 0.0035 | 0.0042 | 0.0063 | 0.0087 | 0.0127 | 0.0167 | 55% |
| Ti–Ti | 2.887 | 1 | 0.0035 | 0.0042 | 0.0064 | 0.0089 | 0.0129 | 0.0169 | 54% |
| Ti–Ti | 2.945 | 1 | 0.0038 | 0.0049 | 0.0076 | 0.0107 | 0.0156 | 0.0205 | 51% |
| Ti–Ti | 2.949 | 1 | 0.0034 | 0.0042 | 0.0063 | 0.0088 | 0.0128 | 0.0168 | 39% |
| Ti–Ti | 2.960 | 1 | 0.0041 | 0.0053 | 0.0084 | 0.0119 | 0.0175 | 0.0231 | 47% |
| Ti–Ti | 2.973 | 1 | 0.0035 | 0.0043 | 0.0066 | 0.0092 | 0.0133 | 0.0176 | 39% |
| Ti–Ti | 2.977 | 1 | 0.0035 | 0.0044 | 0.0067 | 0.0093 | 0.0136 | 0.0179 | 38% |
| Ti–Ti | 2.981 | 1 | 0.0034 | 0.0042 | 0.0063 | 0.0087 | 0.0127 | 0.0167 | 39% |
| Ti–Ti | 2.982 | 1 | 0.0032 | 0.0040 | 0.0059 | 0.0082 | 0.0118 | 0.0155 | 43% |
| Ti–Ti | 2.998 | 1 | 0.0033 | 0.0041 | 0.0062 | 0.0086 | 0.0125 | 0.0164 | 40% |
| Ti–Ti | 3.000 | 1 | 0.0035 | 0.0044 | 0.0068 | 0.0095 | 0.0138 | 0.0181 | 39% |
| Ti–Ti | 3.001 | 1 | 0.0034 | 0.0043 | 0.0064 | 0.0090 | 0.0131 | 0.0172 | 38% |
| Ti–Ti | 3.005 | 1 | 0.0042 | 0.0055 | 0.0087 | 0.0125 | 0.0182 | 0.0241 | 45% |
| Ti–Ti | 3.020 | 1 | 0.0041 | 0.0054 | 0.0087 | 0.0123 | 0.0180 | 0.0238 | 44% |
| Ti–Ti | 3.020 | 1 | 0.0036 | 0.0046 | 0.0071 | 0.0100 | 0.0145 | 0.0191 | 38% |
| Ti–Ti | 3.021 | 1 | 0.0036 | 0.0046 | 0.0071 | 0.0099 | 0.0145 | 0.0191 | 35% |
| Ti–Ti | 3.032 | 1 | 0.0037 | 0.0047 | 0.0073 | 0.0103 | 0.0150 | 0.0197 | 34% |
| Ti–Ti | 3.048 | 1 | 0.0035 | 0.0044 | 0.0066 | 0.0093 | 0.0135 | 0.0178 | 40% |
| Ti–Ti | 3.049 | 1 | 0.0035 | 0.0043 | 0.0065 | 0.0091 | 0.0132 | 0.0174 | 47% |
| Ti–Ti | 3.050 | 1 | 0.0041 | 0.0052 | 0.0082 | 0.0116 | 0.0169 | 0.0223 | 38% |
| Ti–Ti | 3.058 | 1 | 0.0040 | 0.0051 | 0.0081 | 0.0115 | 0.0168 | 0.0222 | 40% |
| Ti–Ti | 3.060 | 1 | 0.0035 | 0.0043 | 0.0065 | 0.0091 | 0.0132 | 0.0174 | 50% |
| Ti–Ti | 3.061 | 1 | 0.0037 | 0.0047 | 0.0074 | 0.0105 | 0.0152 | 0.0201 | 33% |
| Ti–Ti | 3.070 | 1 | 0.0035 | 0.0043 | 0.0065 | 0.0091 | 0.0132 | 0.0174 | 38% |
| Ti–Ti | 3.078 | 1 | 0.0035 | 0.0043 | 0.0066 | 0.0092 | 0.0134 | 0.0176 | 38% |
| Ti–Ti | 3.090 | 1 | 0.0036 | 0.0046 | 0.0070 | 0.0099 | 0.0144 | 0.0190 | 35% |
| Ti–Ti | 3.090 | 1 | 0.0035 | 0.0045 | 0.0070 | 0.0099 | 0.0144 | 0.0189 | 39% |
| Ti–Ti | 3.113 | 1 | 0.0036 | 0.0044 | 0.0068 | 0.0095 | 0.0139 | 0.0183 | 37% |
| Ti–Ti | 3.122 | 1 | 0.0038 | 0.0048 | 0.0074 | 0.0104 | 0.0151 | 0.0200 | 39% |
| Ti–Ti | 3.123 | 1 | 0.0038 | 0.0047 | 0.0073 | 0.0103 | 0.0150 | 0.0197 | 39% |
| Ti–Ti | 3.143 | 1 | 0.0036 | 0.0045 | 0.0068 | 0.0096 | 0.0140 | 0.0184 | 36% |
| Ti–Ti | 3.157 | 1 | 0.0042 | 0.0056 | 0.0090 | 0.0128 | 0.0187 | 0.0247 | 27% |
| Ti–Ti | 3.183 | 1 | 0.0038 | 0.0050 | 0.0078 | 0.0111 | 0.0162 | 0.0214 | 33% |
| Ti–Ti | 3.201 | 1 | 0.0039 | 0.0050 | 0.0078 | 0.0110 | 0.0160 | 0.0211 | 34% |
| Ti–Ti | 3.202 | 1 | 0.0037 | 0.0048 | 0.0075 | 0.0106 | 0.0154 | 0.0203 | 32% |
| Ti–Ti | 3.208 | 1 | 0.0044 | 0.0059 | 0.0095 | 0.0136 | 0.0200 | 0.0264 | 25% |
| Ti–Ti | 3.214 | 1 | 0.0046 | 0.0065 | 0.0107 | 0.0154 | 0.0227 | 0.0300 | 21% |
| Ti–Ti | 3.216 | 1 | 0.0037 | 0.0046 | 0.0071 | 0.0100 | 0.0145 | 0.0191 | 34% |
| Ti–Ti | 3.218 | 1 | 0.0037 | 0.0047 | 0.0072 | 0.0102 | 0.0149 | 0.0196 | 33% |
| Ti–Ti | 3.226 | 1 | 0.0039 | 0.0050 | 0.0078 | 0.0110 | 0.0161 | 0.0213 | 36% |
| Ti–Ti | 3.234 | 1 | 0.0036 | 0.0045 | 0.0070 | 0.0098 | 0.0142 | 0.0187 | 35% |
| Ti–Ti | 3.281 | 1 | 0.0048 | 0.0067 | 0.0112 | 0.0162 | 0.0238 | 0.0315 | 17% |
| Ti–Ti | 3.293 | 1 | 0.0043 | 0.0057 | 0.0091 | 0.0130 | 0.0190 | 0.0252 | 30% |
| Ti–Ti | 3.299 | 1 | 0.0039 | 0.0053 | 0.0085 | 0.0121 | 0.0177 | 0.0234 | 30% |
| Ti–Ti | 3.330 | 1 | 0.0040 | 0.0054 | 0.0087 | 0.0123 | 0.0180 | 0.0238 | 25% |
| Ti–Ti | 3.332 | 1 | 0.0040 | 0.0053 | 0.0085 | 0.0120 | 0.0176 | 0.0233 | 27% |
| Ti–Ti | 3.364 | 1 | 0.0039 | 0.0052 | 0.0082 | 0.0116 | 0.0170 | 0.0224 | 28% |
| Ti–Ti | 3.383 | 1 | 0.0044 | 0.0061 | 0.0101 | 0.0144 | 0.0212 | 0.0280 | 30% |
| Ba–Ti | 3.320 | 1 | 0.0033 | 0.0063 | 0.0111 | 0.0162 | 0.0239 | 0.0317 | 43% |
| Ba–Ti | 3.408 | 1 | 0.0034 | 0.0058 | 0.0101 | 0.0146 | 0.0217 | 0.0287 | 47% |
| Ba–Ti | 3.471 | 1 | 0.0034 | 0.0056 | 0.0097 | 0.0142 | 0.0209 | 0.0278 | 46% |
| Ba–Ti | 3.484 | 1 | 0.0036 | 0.0065 | 0.0115 | 0.0168 | 0.0249 | 0.0331 | 44% |
| Ba–Ti | 3.508 | 1 | 0.0038 | 0.0065 | 0.0114 | 0.0166 | 0.0246 | 0.0327 | 43% |
| Ba–Ti | 3.510 | 1 | 0.0035 | 0.0059 | 0.0104 | 0.0151 | 0.0224 | 0.0297 | 43% |
| Ba–Ti | 3.534 | 1 | 0.0039 | 0.0068 | 0.0120 | 0.0176 | 0.0261 | 0.0346 | 43% |
| Ba–Ti | 3.540 | 1 | 0.0038 | 0.0064 | 0.0114 | 0.0166 | 0.0246 | 0.0326 | 44% |
| Ba–Ti | 3.548 | 1 | 0.0037 | 0.0074 | 0.0133 | 0.0195 | 0.0290 | 0.0385 | 44% |
| Ba–Ti | 3.570 | 1 | 0.0030 | 0.0041 | 0.0068 | 0.0097 | 0.0142 | 0.0188 | 55% |
| Ba–Ti | 3.584 | 1 | 0.0039 | 0.0069 | 0.0122 | 0.0179 | 0.0266 | 0.0353 | 44% |
| Ba–Ti | 3.607 | 1 | 0.0037 | 0.0065 | 0.0115 | 0.0167 | 0.0248 | 0.0329 | 44% |
| Ba–Ti | 3.621 | 1 | 0.0030 | 0.0043 | 0.0071 | 0.0102 | 0.0149 | 0.0198 | 56% |
| Ba–Ti | 3.633 | 1 | 0.0030 | 0.0045 | 0.0075 | 0.0108 | 0.0159 | 0.0210 | 53% |
| Ba–Ti | 3.647 | 1 | 0.0035 | 0.0055 | 0.0096 | 0.0139 | 0.0205 | 0.0272 | 37% |
| Ba–Ti | 3.695 | 1 | 0.0032 | 0.0048 | 0.0082 | 0.0118 | 0.0174 | 0.0230 | 55% |
| Ba–Ti | 3.704 | 1 | 0.0032 | 0.0050 | 0.0086 | 0.0124 | 0.0183 | 0.0243 | 43% |
| Ba–Ti | 3.714 | 1 | 0.0036 | 0.0058 | 0.0101 | 0.0147 | 0.0217 | 0.0288 | 38% |
| Ba–Ti | 3.741 | 1 | 0.0039 | 0.0070 | 0.0124 | 0.0181 | 0.0269 | 0.0357 | 37% |
| Ba–Ti | 3.771 | 1 | 0.0032 | 0.0047 | 0.0079 | 0.0113 | 0.0167 | 0.0221 | 53% |
| Ba–Ti | 3.791 | 1 | 0.0032 | 0.0047 | 0.0080 | 0.0115 | 0.0170 | 0.0225 | 54% |
| Ba–Ti | 3.796 | 1 | 0.0034 | 0.0054 | 0.0093 | 0.0135 | 0.0200 | 0.0265 | 38% |
| Ba–Ti | 3.797 | 1 | 0.0036 | 0.0059 | 0.0103 | 0.0150 | 0.0222 | 0.0294 | 37% |
| Ba–Ti | 3.846 | 1 | 0.0038 | 0.0063 | 0.0110 | 0.0161 | 0.0238 | 0.0317 | 34% |
| Ba–Ti | 3.880 | 1 | 0.0045 | 0.0090 | 0.0165 | 0.0243 | 0.0361 | 0.0480 | 38% |
| Ba–Ti | 3.887 | 1 | 0.0037 | 0.0062 | 0.0108 | 0.0157 | 0.0233 | 0.0309 | 32% |
| Ba–Ti | 3.906 | 1 | 0.0039 | 0.0066 | 0.0117 | 0.0171 | 0.0254 | 0.0337 | 36% |
| Ba–Ti | 3.922 | 1 | 0.0040 | 0.0068 | 0.0121 | 0.0176 | 0.0262 | 0.0347 | 34% |
| Ba–Ti | 3.936 | 1 | 0.0038 | 0.0063 | 0.0110 | 0.0161 | 0.0238 | 0.0316 | 33% |
| Ba–Ti | 3.939 | 1 | 0.0035 | 0.0058 | 0.0101 | 0.0147 | 0.0217 | 0.0288 | 38% |
| Ba–Ti | 3.948 | 1 | 0.0041 | 0.0071 | 0.0127 | 0.0186 | 0.0276 | 0.0367 | 30% |
| Ba–Ti | 3.951 | 1 | 0.0040 | 0.0068 | 0.0120 | 0.0176 | 0.0261 | 0.0346 | 33% |
| Ba–Ti | 3.963 | 1 | 0.0041 | 0.0070 | 0.0125 | 0.0183 | 0.0271 | 0.0360 | 31% |
| Ba–Ti | 3.976 | 1 | 0.0040 | 0.0069 | 0.0123 | 0.0180 | 0.0267 | 0.0354 | 31% |
| Ba–Ti | 3.979 | 1 | 0.0037 | 0.0070 | 0.0125 | 0.0182 | 0.0270 | 0.0359 | 28% |
| Ba–Ti | 3.990 | 1 | 0.0039 | 0.0068 | 0.0120 | 0.0175 | 0.0260 | 0.0345 | 33% |
| Ba–Ti | 4.006 | 1 | 0.0040 | 0.0070 | 0.0125 | 0.0183 | 0.0271 | 0.0360 | 33% |
| Ba–Ti | 4.044 | 1 | 0.0038 | 0.0071 | 0.0128 | 0.0187 | 0.0278 | 0.0369 | 29% |
| Ba–Ti | 4.052 | 1 | 0.0039 | 0.0075 | 0.0135 | 0.0198 | 0.0295 | 0.0391 | 35% |
| Ba–Ti | 4.059 | 1 | 0.0045 | 0.0093 | 0.0171 | 0.0252 | 0.0376 | 0.0499 | 29% |
| Ba–Ti | 4.090 | 1 | 0.0035 | 0.0061 | 0.0107 | 0.0156 | 0.0232 | 0.0307 | 35% |
| Ba–Ti | 4.157 | 1 | 0.0038 | 0.0071 | 0.0126 | 0.0185 | 0.0274 | 0.0364 | 30% |
| Ba–Ti | 4.352 | 1 | 0.0046 | 0.0100 | 0.0185 | 0.0273 | 0.0407 | 0.0541 | 7% |
| Ba–Ti | 4.370 | 1 | 0.0041 | 0.0081 | 0.0147 | 0.0216 | 0.0321 | 0.0426 | 10% |
| Ba–Ba | 3.593 | 1 | 0.0031 | 0.0062 | 0.0115 | 0.0171 | 0.0255 | 0.0339 | 55% |
| Ba–Ba | 3.633 | 1 | 0.0031 | 0.0063 | 0.0118 | 0.0174 | 0.0260 | 0.0346 | 48% |
| Ba–Ba | 3.652 | 1 | 0.0031 | 0.0062 | 0.0115 | 0.0170 | 0.0253 | 0.0337 | 55% |
| Ba–Ba | 3.709 | 1 | 0.0032 | 0.0069 | 0.0130 | 0.0193 | 0.0288 | 0.0383 | 46% |

Where a shell is narrow, a measurement sees its thermal σ² and the static variance of its lengths added together. By kind, and split at any gap of over 0.2 Å, these are:

| Pair | Contacts in the primitive cell | Mean length (Å) | Static variance (Å²) | Thermal σ² at 20 K (Å²) | At 300 K | Range of lengths (Å) | Range of σ² at 300 K |
| --- | --- | --- | --- | --- | --- | --- | --- |
| Si–Si | 4 | 2.432 | 0.0004 | 0.0037 | 0.0062 | 2.405 to 2.460 | 0.0054 to 0.0069 |
| Ti–Si | 86 | 2.648 | 0.0031 | 0.0033 | 0.0063 | 2.545 to 2.805 | 0.0044 to 0.0098 |
| Ba–Si | 62 | 3.471 | 0.0651 | 0.0050 | 0.0222 | 3.105 to 4.108 | 0.0070 to 0.0970 |
| Ti–Ti | 56 | 3.062 | 0.0258 | 0.0037 | 0.0103 | 2.769 to 3.383 | 0.0061 to 0.0162 |
| Ba–Ti | 44 | 3.801 | 0.0577 | 0.0037 | 0.0166 | 3.320 to 4.370 | 0.0097 to 0.0273 |
| Ba–Ba | 4 | 3.647 | 0.0017 | 0.0031 | 0.0177 | 3.593 to 3.709 | 0.0170 to 0.0193 |

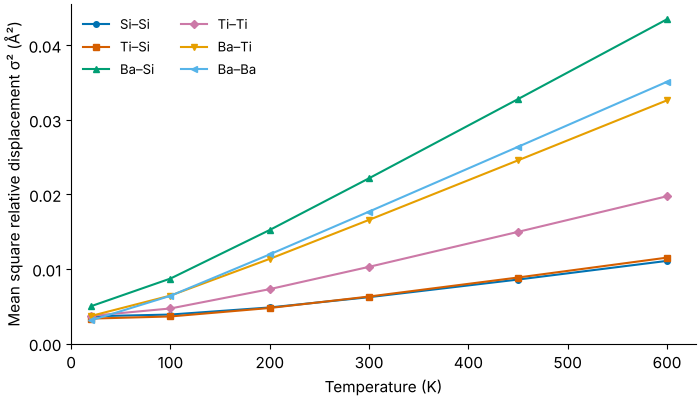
The mean σ² of each kind of near contact in S13. A stiff bond has a small value that rises slowly.

### Pair distribution

Every pair within 13.5 Å adds a Gaussian of variance σ² at its distance. With ρᵢⱼ(r) the pairs of two elements per Å and per atom, each counted from both of its atoms, ρ the atoms per Å³ and w an element's weight, G(r) = Σ wᵢ·wⱼ·ρᵢⱼ(r)/(⟨w⟩²·r) − 4πr·ρ. Here ρ = 1/30.913. For X-rays w is taken as the atomic number, and for neutrons it is the natural element's scattering length in pymatgen's table. That length is negative for Ti, whose pairs with the other elements give negative peaks. At 300 K, in 1/Å²:

| r (Å) | X-rays | neutrons |
| --- | --- | --- |
| 1.20 | −0.49 | −0.49 |
| 1.30 | −0.53 | −0.53 |
| 1.40 | −0.57 | −0.57 |
| 1.50 | −0.61 | −0.61 |
| 1.60 | −0.65 | −0.65 |
| 1.70 | −0.69 | −0.69 |
| 1.80 | −0.73 | −0.73 |
| 1.90 | −0.77 | −0.77 |
| 2.00 | −0.81 | −0.81 |
| 2.10 | −0.85 | −0.85 |
| 2.20 | −0.89 | −0.88 |
| 2.30 | −0.92 | −0.68 |
| 2.40 | −0.90 | −0.40 |
| 2.50 | −0.56 | −4.65 |
| 2.60 | 0.16 | −12.89 |
| 2.70 | 0.03 | −10.40 |
| 2.80 | −0.52 | −2.80 |
| 2.90 | −0.71 | 0.68 |
| 3.00 | −0.58 | 2.30 |
| 3.10 | −0.39 | 3.68 |
| 3.20 | −0.16 | 5.02 |
| 3.30 | −0.06 | 5.04 |
| 3.40 | −0.19 | 2.88 |
| 3.50 | −0.23 | 0.58 |
| 3.60 | −0.05 | −0.39 |
| 3.70 | 0.21 | −0.10 |
| 3.80 | 0.53 | 1.20 |
| 3.90 | 0.90 | 3.17 |
| 4.00 | 1.25 | 4.95 |
| 4.10 | 1.52 | 5.32 |
| 4.20 | 1.73 | 4.96 |
| 4.30 | 1.71 | 4.43 |
| 4.40 | 1.33 | 3.44 |
| 4.50 | 0.75 | 2.00 |
| 4.60 | 0.30 | 0.43 |
| 4.70 | 0.07 | −0.50 |
| 4.80 | −0.06 | −0.33 |
| 4.90 | −0.26 | 0.08 |
| 5.00 | −0.50 | 0.12 |
| 5.10 | −0.70 | −0.07 |
| 5.20 | −0.74 | −0.96 |
| 5.30 | −0.58 | −2.78 |
| 5.40 | −0.42 | −4.26 |
| 5.50 | −0.32 | −4.72 |
| 5.60 | −0.21 | −4.52 |
| 5.70 | −0.25 | −3.32 |
| 5.80 | −0.42 | −1.56 |
| 5.90 | −0.57 | −0.18 |
| 6.00 | −0.63 | 0.54 |
| 6.10 | −0.60 | 0.70 |
| 6.20 | −0.50 | 0.09 |
| 6.30 | −0.36 | −0.93 |
| 6.40 | −0.20 | −1.54 |
| 6.50 | −0.08 | −1.59 |
| 6.60 | −0.10 | −1.19 |
| 6.70 | −0.25 | −0.17 |
| 6.80 | −0.46 | 0.99 |
| 6.90 | −0.60 | 1.81 |
| 7.00 | −0.50 | 2.52 |
| 7.10 | −0.11 | 3.17 |
| 7.20 | 0.51 | 4.01 |
| 7.30 | 1.27 | 5.15 |
| 7.40 | 1.92 | 5.61 |
| 7.50 | 2.05 | 4.32 |
| 7.60 | 1.59 | 2.21 |
| 7.70 | 0.88 | 0.81 |
| 7.80 | 0.21 | 0.42 |
| 7.90 | −0.28 | 0.36 |
| 8.00 | −0.57 | 0.07 |

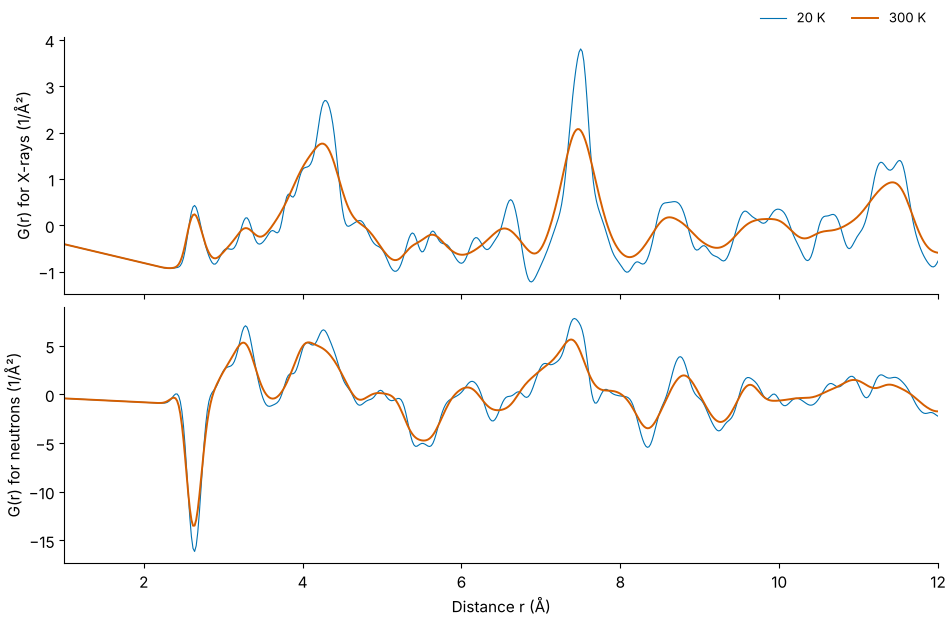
The reduced pair distribution function of S13 at 20 and 300 K, weighted for X-rays and for neutrons. The peaks' widths come from harmonic vibration alone, with no instrument's blur.

### Kinetic energies and isotopes

An atom's kinetic energy K is half of its share of every mode's energy, and its mean force constant is its mass times its mean square angular frequency. K exceeds the classical 3kT/2 by an amount that, when hot, goes as the force constant over the mass, so among one element's sites the stiffest draws the heavy isotopes most. Modes too soft to count elsewhere are given their classical energy here. For a nominal isotope one unit heavier than the element's mean mass m, whether or not it has one, ln β = (K/kT − 3/2)/(m + 1), to first order in the mass. For the first site below at 300 K that is (40.932/25.852 − 1.5)/(28.09 + 1) = 2.86×10⁻³. Between two phases at equilibrium the difference of their 1000 ln β is the vibrational part of the fractionation, per thousand. In the heaviest elements the nucleus's size matters more.

| Element | Atoms | Nearest neighbour (Å) | K at 20 K (meV) | K at 300 K | K at 600 K | Force constant (N/m) | 1000 ln β at 300 K | At 600 K |
| --- | --- | --- | --- | --- | --- | --- | --- | --- |
| Si | 1 | 3.248 | 15.517 | 40.932 | 78.643 | 49 | 2.86 | 0.72 |
| Si | 1 | 2.589 | 24.979 | 44.380 | 80.431 | 129 | 7.45 | 1.91 |
| Si | 1 | 2.405 | 29.500 | 46.526 | 81.572 | 181 | 10.30 | 2.67 |
| Si | 1 | 2.431 | 17.064 | 41.681 | 79.035 | 66 | 3.86 | 0.98 |
| Si | 1 | 2.598 | 24.753 | 44.310 | 80.395 | 128 | 7.36 | 1.89 |
| Si | 1 | 2.545 | 26.652 | 45.176 | 80.852 | 148 | 8.51 | 2.19 |
| Si | 1 | 2.405 | 25.769 | 44.834 | 80.675 | 140 | 8.05 | 2.07 |
| Si | 1 | 2.556 | 25.287 | 44.606 | 80.554 | 135 | 7.75 | 1.99 |
| Si | 1 | 2.566 | 25.662 | 44.672 | 80.585 | 136 | 7.84 | 2.01 |
| Si | 1 | 3.261 | 13.788 | 40.477 | 78.412 | 38 | 2.26 | 0.57 |
| Si | 1 | 2.565 | 25.148 | 44.481 | 80.485 | 132 | 7.59 | 1.95 |
| Si | 1 | 2.431 | 28.732 | 46.163 | 81.378 | 172 | 9.82 | 2.54 |
| Si | 1 | 2.460 | 15.644 | 41.357 | 78.870 | 59 | 3.43 | 0.87 |
| Si | 1 | 2.591 | 25.122 | 44.479 | 80.484 | 132 | 7.58 | 1.95 |
| Si | 1 | 2.550 | 26.521 | 45.176 | 80.855 | 148 | 8.51 | 2.19 |
| Si | 1 | 2.431 | 24.072 | 44.066 | 80.269 | 122 | 7.03 | 1.80 |
| Si | 1 | 2.551 | 25.333 | 44.597 | 80.548 | 135 | 7.74 | 1.99 |
| Si | 1 | 2.590 | 25.158 | 44.474 | 80.481 | 131 | 7.58 | 1.95 |
| Ti | 1 | 2.576 | 20.786 | 42.766 | 79.592 | 156 | 3.16 | 0.81 |
| Ti | 1 | 2.551 | 18.408 | 42.067 | 79.234 | 128 | 2.60 | 0.66 |
| Ti | 1 | 2.596 | 19.992 | 42.519 | 79.465 | 146 | 2.96 | 0.76 |
| Ti | 1 | 2.554 | 19.882 | 42.489 | 79.450 | 145 | 2.94 | 0.75 |
| Ti | 1 | 2.598 | 21.099 | 42.925 | 79.676 | 162 | 3.28 | 0.84 |
| Ti | 1 | 2.566 | 18.428 | 42.011 | 79.203 | 126 | 2.56 | 0.65 |
| Ti | 1 | 2.574 | 17.357 | 41.712 | 79.050 | 114 | 2.32 | 0.59 |
| Ti | 1 | 2.589 | 17.580 | 41.733 | 79.060 | 115 | 2.34 | 0.60 |
| Ti | 1 | 2.545 | 18.381 | 42.049 | 79.226 | 128 | 2.59 | 0.66 |
| Ti | 1 | 2.596 | 20.910 | 42.819 | 79.619 | 158 | 3.20 | 0.82 |
| Ti | 1 | 2.556 | 18.273 | 42.002 | 79.200 | 126 | 2.55 | 0.65 |
| Ti | 1 | 2.625 | 20.093 | 42.551 | 79.481 | 147 | 2.99 | 0.76 |
| Ti | 1 | 2.573 | 19.434 | 42.336 | 79.370 | 139 | 2.82 | 0.72 |
| Ti | 1 | 2.614 | 21.300 | 42.985 | 79.707 | 164 | 3.33 | 0.85 |
| Ti | 1 | 2.590 | 18.137 | 41.878 | 79.133 | 120 | 2.45 | 0.62 |
| Ti | 1 | 2.595 | 17.438 | 41.711 | 79.049 | 114 | 2.32 | 0.59 |
| Ti | 1 | 2.565 | 17.770 | 41.805 | 79.098 | 118 | 2.40 | 0.61 |
| Ti | 1 | 2.550 | 19.091 | 42.303 | 79.357 | 138 | 2.79 | 0.71 |
| Ba | 1 | 3.307 | 5.480 | 39.054 | 77.694 | 30 | 0.08 | 0.02 |
| Ba | 1 | 3.368 | 5.361 | 39.029 | 77.682 | 27 | 0.07 | 0.02 |
| Ba | 1 | 3.105 | 8.456 | 39.483 | 77.911 | 77 | 0.20 | 0.05 |
| Ba | 1 | 3.285 | 7.001 | 39.231 | 77.783 | 50 | 0.13 | 0.03 |
| Ba | 1 | 3.248 | 6.057 | 39.126 | 77.731 | 38 | 0.10 | 0.02 |
| Ba | 1 | 3.390 | 5.440 | 39.034 | 77.684 | 28 | 0.07 | 0.02 |
| Ba | 1 | 3.134 | 6.875 | 39.236 | 77.786 | 50 | 0.13 | 0.03 |
| Ba | 1 | 3.268 | 6.915 | 39.218 | 77.777 | 48 | 0.12 | 0.03 |
| Ba | 1 | 3.519 | 5.357 | 39.022 | 77.678 | 27 | 0.07 | 0.02 |
| Ba | 1 | 3.386 | 6.259 | 39.136 | 77.735 | 39 | 0.10 | 0.03 |
| Ba | 1 | 3.320 | 6.083 | 39.130 | 77.732 | 38 | 0.10 | 0.02 |
| Ba | 1 | 3.408 | 5.860 | 39.082 | 77.708 | 33 | 0.08 | 0.02 |
| Ba | 1 | 3.362 | 5.596 | 39.062 | 77.698 | 31 | 0.08 | 0.02 |
| Ba | 1 | 3.306 | 5.598 | 39.058 | 77.696 | 31 | 0.08 | 0.02 |
| Ba | 1 | 3.207 | 7.615 | 39.344 | 77.840 | 62 | 0.16 | 0.04 |
| Ba | 1 | 3.269 | 6.993 | 39.234 | 77.785 | 50 | 0.13 | 0.03 |
| Ba | 1 | 3.261 | 5.511 | 39.061 | 77.698 | 31 | 0.08 | 0.02 |
| Ba | 1 | 4.207 | 5.144 | 39.000 | 77.667 | 24 | 0.06 | 0.02 |
| Ba | 1 | 3.187 | 6.812 | 39.219 | 77.778 | 48 | 0.12 | 0.03 |
| Ba | 1 | 3.281 | 7.099 | 39.246 | 77.791 | 51 | 0.13 | 0.03 |
| Ba | 1 | 3.249 | 5.707 | 39.077 | 77.706 | 33 | 0.08 | 0.02 |
| Ba | 1 | 3.276 | 5.850 | 39.101 | 77.718 | 35 | 0.09 | 0.02 |
| Ba | 1 | 3.318 | 6.388 | 39.157 | 77.746 | 41 | 0.11 | 0.03 |
| Ba | 1 | 3.484 | 5.739 | 39.069 | 77.702 | 32 | 0.08 | 0.02 |

## Limits

The motion is harmonic, so the peaks are symmetric. These values have no error bar of their own. The Ba–Ba shell has no clear end, as the next distance after 3.709 Å is 3.795 Å.
